# Adsorption of small molecules: GdTc4Pt12, polymorph F1

GdTc4Pt12 is treated as an alloy, with no charges.

## Set-up

The slabs are cut from F1-1, the ordering of polymorph F1 that stands for the most weight at 300 K, 67%. Its indices are those of the surface energies.

The adsorption energy is E = E_both − E_slab − E_molecule, which is negative where the molecule binds. It bears on how the crystal takes to air, and on its use as a sensor or a catalyst.

The face is (001), on its best cut. It is the upper side of the (001) slab, whose other side differs and isn't searched. It is in a slab of 68 atoms whose surface cell is 7.79 by 8.37 Å at 103.5°, with one molecule in it. The sites are searched in PET-MAD, an open machine-learned potential trained on r²SCAN, with the D3 dispersion correction added. D3 alone treats Tc as Ag and Pt as Au. In each try the molecule is turned at random, lowered at a random place until it touches, and relaxed together with 0 of the slab's atoms. Those over 4 Å under the top are held. So are the magnetic atoms and their nearest neighbours, out to 1.15 times each one's shortest distance, where PET-OMat had relaxed them, since PET-MAD has no spin. Any binding to them is therefore unsure, in either direction. Water is also started split, as OH and H. A molecule counts as split if its own bonds have changed. After each try the molecule is taken away and the face relaxed again. If that lies over 0.05 eV under the clean face, the molecule has also set off a change of the face, and E_slab is the changed face's energy. A try doesn't count if it gains over 6 eV, if it only swaps an H with the slab, or if the molecule or a piece of it ends over 4.5 Å from the slab.

## The search

PET-MAD returned −534.2294 eV for the clean slab, and the following for the molecules alone.

| Molecule | Energy (eV) | Bonds (Å) |
| --- | --- | --- |
| H₂O | −15.3019 | O–H 0.96, O–H 0.96 |
| CO₂ | −24.7570 | C–O 1.16, C–O 1.16 |
| CO | −16.0395 | O–C 1.13 |
| NH₃ | −20.7768 | N–H 1.01, N–H 1.01, N–H 1.01 |

### H₂O

The contacts are the shortest distance from each of the molecule's elements to the slab, and name the molecule's atom first. The height is its mean above the face's outermost atom.

| Started | Ended | Energy (eV) | E_slab (eV) | Adsorption energy (eV) | Its bonds (Å) | Closest contacts (Å) | Height (Å) | Face's largest move (Å) | Counts |
| --- | --- | --- | --- | --- | --- | --- | --- | --- | --- |
| split | split | −552.9509 | −534.2294 | −3.420 | O–H 0.96 | H–Pt 1.61, O–Gd 2.40 | 1.20 | 0.00 | yes |
| split | split | −552.8011 | −534.2294 | −3.270 | O–H 0.97 | H–Pt 1.66, O–Pt 2.32 | 0.99 | 0.00 | yes |
| split | split | −552.2802 | −534.2294 | −2.749 | O–H 0.97 | H–Pt 1.65, O–Pt 2.19 | 1.11 | 0.00 | yes |
| whole | whole | −552.0928 | −534.2294 | −2.562 | O–H 0.96, O–H 0.98 | O–Gd 2.40, H–Gd 2.60 | 1.82 | 0.00 | yes |
| whole | whole | −552.0758 | −534.2294 | −2.545 | O–H 0.96, O–H 0.98 | O–Gd 2.40, H–Gd 2.60 | 1.83 | 0.00 | yes |
| whole | whole | −552.0758 | −534.2294 | −2.545 | O–H 0.96, O–H 0.98 | O–Gd 2.40, H–Gd 2.60 | 1.83 | 0.00 | yes |
| whole | whole | −552.0758 | −534.2294 | −2.544 | O–H 0.96, O–H 0.98 | O–Gd 2.40, H–Gd 2.60 | 1.83 | 0.00 | yes |
| whole | whole | −551.9626 | −534.2294 | −2.431 | O–H 0.96, O–H 1.01 | H–Pt 2.43, O–Gd 2.46 | 1.33 | 0.00 | yes |
| whole | whole | −551.8630 | −534.2294 | −2.332 | O–H 0.97, O–H 1.02 | H–Pt 2.41, O–Gd 2.57 | 1.91 | 0.00 | yes |
| split | split | −551.8605 | −534.2294 | −2.329 | O–H 0.99 | H–Gd 1.98, O–Gd 2.38 | 0.79 | 0.00 | yes |
| split | split | −551.8486 | −534.2294 | −2.317 | O–H 0.98 | H–Gd 1.94, O–Gd 2.35 | 1.18 | 0.00 | yes |
| split | split | −551.8429 | −534.2294 | −2.312 | O–H 0.97 | O–Pt 2.14, H–Gd 2.19 | 1.19 | 0.00 | yes |
| split | split | −551.8229 | −534.2294 | −2.292 | O–H 0.96 | H–Gd 1.96, O–Gd 2.26 | 1.49 | 0.00 | yes, though still falling |
| whole | whole | −551.7505 | −534.2294 | −2.219 | O–H 0.96, O–H 0.96 | O–Gd 2.41, H–Gd 2.77 | 2.58 | 0.00 | yes |
| whole | whole | −551.7433 | −534.2294 | −2.212 | O–H 0.96, O–H 0.96 | O–Gd 2.40, H–Gd 2.77 | 2.61 | 0.00 | yes |
| whole | whole | −551.7410 | −534.2294 | −2.210 | O–H 0.96, O–H 0.96 | O–Gd 2.41, H–Gd 2.79 | 2.59 | 0.00 | yes |
| whole | whole | −551.7346 | −534.2294 | −2.203 | O–H 0.96, O–H 0.96 | O–Gd 2.43, H–Gd 2.92 | 2.52 | 0.00 | yes |
| whole | whole | −551.7334 | −534.2294 | −2.202 | O–H 0.95, O–H 0.96 | O–Gd 2.41, H–Gd 2.86 | 2.73 | 0.00 | yes |
| split | whole | −551.7333 | −534.2294 | −2.202 | O–H 0.95, O–H 0.96 | O–Gd 2.41, H–Gd 2.84 | 2.71 | 0.00 | yes |
| split | split | −551.7181 | −534.2294 | −2.187 | O–H 0.96 | H–Gd 2.10, O–Gd 2.34 | 1.37 | 0.00 | yes, though still falling |
| split | split | −551.7151 | −534.2294 | −2.184 | O–H 0.98 | H–Pt 1.62, O–Gd 2.39 | 1.14 | 0.00 | yes, though still falling |
| whole | whole | −551.6461 | −534.2294 | −2.115 | O–H 0.96, O–H 0.98 | O–Gd 2.37, H–Gd 2.60 | 2.41 | 0.00 | yes |
| whole | whole | −551.6035 | −534.2294 | −2.072 | O–H 0.97, O–H 0.99 | H–Pt 2.41, O–Gd 2.43 | 2.19 | 0.00 | yes, though still falling |
| split | split | −551.6015 | −534.2294 | −2.070 | O–H 0.97 | H–Gd 1.95, O–Gd 2.13 | 1.47 | 0.00 | yes, though still falling |
| whole | whole | −551.5832 | −534.2294 | −2.052 | O–H 0.97, O–H 0.97 | O–Gd 2.41, H–Gd 2.71 | 2.11 | 0.00 | yes |
| split | split | −551.4702 | −534.2294 | −1.939 | O–H 0.97 | O–Gd 2.07, H–Gd 2.20 | 1.60 | 0.00 | yes, though still falling |
| split | split | −551.2569 | −534.2294 | −1.726 | O–H 0.96 | H–Gd 1.94, O–Pt 2.15 | 1.38 | 0.00 | yes, though still falling |
| split | split | −548.4713 | −534.2294 | 1.060 | O–H 0.94 | H–Pt 1.99, O–Gd 3.42 | 2.13 | 0.00 | yes, though still falling |

### CO₂

| Started | Ended | Energy (eV) | E_slab (eV) | Adsorption energy (eV) | Its bonds (Å) | Closest contacts (Å) | Height (Å) | Face's largest move (Å) | Counts |
| --- | --- | --- | --- | --- | --- | --- | --- | --- | --- |
| whole | whole | −562.5516 | −534.2294 | −3.565 | C–O 1.27, C–O 1.27 | C–Pt 2.01, O–Gd 2.30 | 1.39 | 0.00 | yes |
| whole | whole | −562.5268 | −534.2294 | −3.540 | C–O 1.27, C–O 1.27 | C–Pt 2.01, O–Gd 2.30 | 1.38 | 0.00 | yes |
| whole | whole | −562.5268 | −534.2294 | −3.540 | C–O 1.27, C–O 1.27 | C–Pt 2.01, O–Gd 2.30 | 1.38 | 0.00 | yes |
| whole | whole | −562.5263 | −534.2294 | −3.540 | C–O 1.27, C–O 1.27 | C–Pt 2.01, O–Gd 2.30 | 1.38 | 0.00 | yes |
| whole | whole | −562.5026 | −534.2294 | −3.516 | C–O 1.27, C–O 1.27 | C–Pt 2.08, O–Gd 2.25 | 1.20 | 0.00 | yes |
| whole | whole | −562.2625 | −534.2294 | −3.276 | C–O 1.28, C–O 1.29 | O–Gd 2.18, C–Gd 2.51 | 1.16 | 0.00 | yes |
| whole | whole | −562.2271 | −534.2294 | −3.241 | C–O 1.26, C–O 1.33 | C–Pt 2.17, O–Gd 2.19 | 0.71 | 0.00 | yes, though still falling |
| whole | whole | −560.7398 | −534.2294 | −1.753 | C–O 1.19, C–O 1.19 | O–Gd 2.72, C–Gd 3.40 | 2.04 | 0.00 | yes, though still falling |
| whole | whole | −560.5593 | −534.2294 | −1.573 | C–O 1.18, C–O 1.20 | O–Gd 2.47, C–Gd 3.51 | 2.11 | 0.00 | yes, though still falling |
| whole | whole | −560.5002 | −534.2294 | −1.514 | C–O 1.17, C–O 1.22 | O–Gd 2.30, C–Gd 2.98 | 1.97 | 0.00 | yes, though still falling |
| whole | whole | −560.3430 | −534.2294 | −1.357 | C–O 1.19, C–O 1.20 | O–Gd 2.48, C–Gd 2.77 | 2.36 | 0.00 | yes, though still falling |
| whole | whole | −560.1121 | −534.2294 | −1.126 | C–O 1.18, C–O 1.19 | O–Gd 2.77, C–Gd 3.26 | 2.71 | 0.00 | yes, though still falling |
| whole | whole | −560.0746 | −534.2294 | −1.088 | C–O 1.17, C–O 1.21 | O–Gd 2.60, C–Gd 3.41 | 2.76 | 0.00 | yes |
| whole | whole | −559.9705 | −534.2294 | −0.984 | C–O 1.17, C–O 1.19 | O–Gd 2.96, C–Gd 3.11 | 2.37 | 0.00 | yes, though still falling |

### CO

| Started | Ended | Energy (eV) | E_slab (eV) | Adsorption energy (eV) | Its bonds (Å) | Closest contacts (Å) | Height (Å) | Face's largest move (Å) | Counts |
| --- | --- | --- | --- | --- | --- | --- | --- | --- | --- |
| whole | whole | −552.8382 | −534.2294 | −2.569 | O–C 1.19 | C–Pt 1.87, O–Gd 2.56 | 1.25 | 0.00 | yes |
| whole | whole | −552.7014 | −534.2294 | −2.433 | O–C 1.18 | C–Pt 1.87, O–Gd 2.63 | 1.46 | 0.00 | yes |
| whole | whole | −552.5788 | −534.2294 | −2.310 | O–C 1.21 | C–Pt 1.87, O–Gd 2.37 | 1.36 | 0.00 | yes, though still falling |
| whole | whole | −552.4238 | −534.2294 | −2.155 | O–C 1.19 | C–Gd 2.32, O–Gd 2.41 | 0.90 | 0.00 | yes |
| whole | whole | −552.3121 | −534.2294 | −2.043 | O–C 1.18 | O–Gd 2.34, C–Gd 2.54 | 1.05 | 0.00 | yes |
| whole | whole | −552.1223 | −534.2294 | −1.853 | O–C 1.19 | O–Gd 2.34, C–Gd 2.38 | 1.77 | 0.00 | yes, though still falling |
| whole | whole | −551.9737 | −534.2294 | −1.705 | O–C 1.18 | C–Pt 2.05, O–Pt 2.62 | 1.33 | 0.00 | yes, though still falling |
| whole | whole | −551.7899 | −534.2294 | −1.521 | O–C 1.14 | C–Gd 2.38, O–Gd 3.53 | 2.44 | 0.00 | yes |
| whole | whole | −551.7026 | −534.2294 | −1.434 | O–C 1.15 | C–Gd 2.38, O–Pt 3.38 | 1.87 | 0.00 | yes, though still falling |
| whole | whole | −551.7015 | −534.2294 | −1.433 | O–C 1.17 | C–Gd 2.39, O–Gd 2.84 | 1.80 | 0.00 | yes, though still falling |
| whole | whole | −551.6636 | −534.2294 | −1.395 | O–C 1.16 | C–Gd 2.29, O–Pt 3.19 | 1.99 | 0.00 | yes, though still falling |
| whole | whole | −551.5403 | −534.2294 | −1.271 | O–C 1.14 | O–Gd 2.45, C–Gd 3.58 | 2.76 | 0.00 | yes |
| whole | whole | −551.5399 | −534.2294 | −1.271 | O–C 1.14 | O–Gd 2.45, C–Gd 3.58 | 2.75 | 0.00 | yes |
| whole | whole | −551.2846 | −534.2294 | −1.016 | O–C 1.17 | O–Gd 2.72, C–Gd 3.59 | 1.97 | 0.00 | yes, though still falling |

### NH₃

| Started | Ended | Energy (eV) | E_slab (eV) | Adsorption energy (eV) | Its bonds (Å) | Closest contacts (Å) | Height (Å) | Face's largest move (Å) | Counts |
| --- | --- | --- | --- | --- | --- | --- | --- | --- | --- |
| whole | whole | −557.6798 | −534.2294 | −2.674 | N–H 1.00, N–H 1.02, N–H 1.02 | N–Gd 2.49, H–Gd 2.73 | 2.00 | 0.00 | yes |
| whole | whole | −557.6789 | −534.2294 | −2.673 | N–H 1.00, N–H 1.02, N–H 1.02 | N–Gd 2.50, H–Gd 2.75 | 2.01 | 0.00 | yes |
| whole | whole | −557.6719 | −534.2294 | −2.666 | N–H 1.00, N–H 1.01, N–H 1.02 | N–Gd 2.50, H–Gd 2.73 | 2.01 | 0.00 | yes |
| whole | whole | −557.6376 | −534.2294 | −2.631 | N–H 1.01, N–H 1.01, N–H 1.02 | N–Gd 2.53, H–Gd 2.72 | 1.99 | 0.00 | yes |
| whole | whole | −557.4980 | −534.2294 | −2.492 | N–H 1.01, N–H 1.01, N–H 1.03 | N–Gd 2.55, H–Gd 2.67 | 1.77 | 0.00 | yes |
| whole | whole | −557.4976 | −534.2294 | −2.491 | N–H 1.01, N–H 1.01, N–H 1.02 | N–Gd 2.56, H–Gd 2.87 | 2.15 | 0.00 | yes |
| whole | whole | −557.4638 | −534.2294 | −2.458 | N–H 1.01, N–H 1.02, N–H 1.02 | N–Gd 2.54, H–Gd 2.84 | 2.44 | 0.00 | yes |
| whole | whole | −557.4616 | −534.2294 | −2.455 | N–H 1.01, N–H 1.02, N–H 1.02 | N–Gd 2.54, H–Gd 2.83 | 2.42 | 0.00 | yes |
| whole | whole | −557.4015 | −534.2294 | −2.395 | N–H 1.01, N–H 1.01, N–H 1.01 | N–Gd 2.56, H–Gd 3.00 | 2.45 | 0.00 | yes |
| whole | whole | −557.4014 | −534.2294 | −2.395 | N–H 1.01, N–H 1.01, N–H 1.01 | N–Gd 2.56, H–Gd 3.00 | 2.45 | 0.00 | yes |
| whole | whole | −557.3827 | −534.2294 | −2.377 | N–H 1.01, N–H 1.01, N–H 1.01 | N–Gd 2.57, H–Gd 3.01 | 2.46 | 0.00 | yes |
| whole | whole | −557.2868 | −534.2294 | −2.281 | N–H 1.01, N–H 1.01, N–H 1.01 | N–Gd 2.54, H–Gd 2.91 | 2.72 | 0.00 | yes |
| whole | whole | −557.2509 | −534.2294 | −2.245 | N–H 1.01, N–H 1.01, N–H 1.03 | H–Pt 2.51, N–Gd 2.57 | 2.35 | 0.00 | yes |
| whole | whole | −557.2393 | −534.2294 | −2.233 | N–H 1.01, N–H 1.01, N–H 1.02 | N–Gd 2.48, H–Gd 2.84 | 2.64 | 0.00 | yes |

For the most strongly bound try, CO₂, E = −562.5516 − (−534.2294) − (−24.7570) = −3.565 eV. The whole search took 6 minutes on a machine with 60 CPU cores.

## Result

| Molecule | PET-MAD (eV) | Closest contacts (Å) |
| --- | --- | --- |
| CO₂ | −3.57 | C–Pt 2.01, O–Gd 2.30 |
| H₂O, split | −3.42 | H–Pt 1.61, O–Gd 2.40 |
| NH₃ | −2.67 | N–Gd 2.49, H–Gd 2.73 |
| CO | −2.57 | C–Pt 1.87, O–Gd 2.56 |
| H₂O | −2.56 | O–Gd 2.40, H–Gd 2.60 |

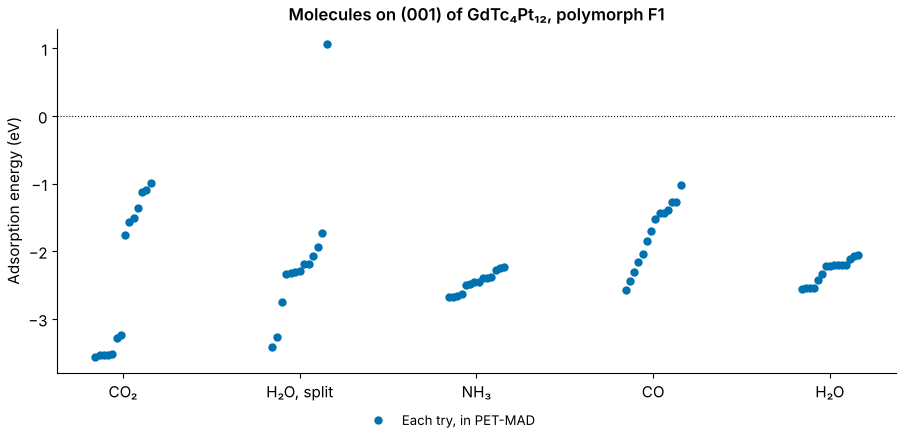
The adsorption energy at the end of each try that counts. Below zero the molecule is bound.

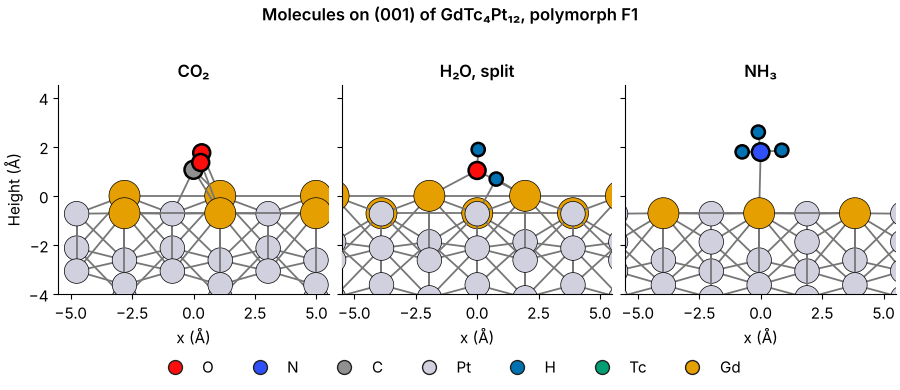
The geometries of the most strongly bound molecules in PET-MAD, seen along y, with a slice of the slab 7.2 Å deep. The molecule's atoms have heavy outlines and are drawn in front, and heights are from the face's outermost atom, which can lie outside the slice.

## Limits

These are static energies at 0 K for one molecule in each cell, with no zero-point energy or entropy. No barrier to splitting was calculated, and a search from random starts can miss the lowest site. Molecules with a spin, such as O₂, were left out, as PET-MAD has none. Spin–orbit coupling is left out, though it is strong in Pt. No try has a value in DFT, so these have no error bar.

## Warnings and later runs

These are from the report's output for this calculation, and apply here too.

PET-MAD usually overbinds CO₂. On other faces, DFT bound it more weakly in 95% of 257 checks, by a median of 0.15 eV, or 28%.
